# The search for the structures of Ga2Sb5F21

The nominal charges in Ga2Sb5F21 are Ga +3, Sb +3 and F -1. A search relaxed 37146 starts, in cells of up to 56 atoms, and found 4310 distinct states, numbered from the lowest. These energies come from a learned interatomic potential, not from DFT, and are for static structures at zero pressure. They are in meV per atom above the lowest state. A structure is given by its space group, its conventional cell in Å and degrees, and one atom of each site, with its Wyckoff position and fractional coordinates. Wave vectors and meshes refer to the primitive cell that was calculated, which isn't always the one printed. An atom's neighbours are those within 1.2 times the distance of its nearest, with each distance scaled by the two atoms' covalent radii, and any within the sum of those radii.

## The course of the search

Of the states, 21 lie within 5 meV/atom of the lowest, 229 within 10, 1937 within 25, 3752 within 50 and 4307 within 100. After the first search, 3 more lineages each began from starts of their own, and then all were merged. Before the merger the first search ended at +1.7 meV/atom, and the others at 0.0, +1.7 and +2.8. No start reached the lowest state directly: it came from changing or reordering another, so a lower state may well exist. Within 50 meV/atom of it, starts reached 3748 states, 2919 of them only once and 246 twice. By the Chao1 estimate about 17242 more in that range were missed.

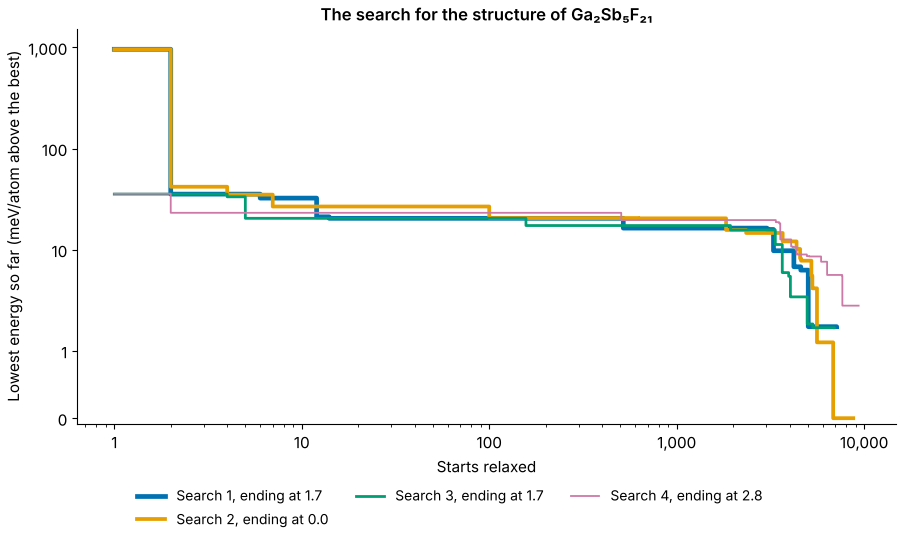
The lowest energy against the number of starts in 4 independent searches, which ended at 1.7, 0.0, 1.7 and 2.8 meV/atom above the lowest state. They were then merged, and 3,960 more starts, not shown, found nothing lower. The energy axis is linear up to 1 meV/atom and logarithmic above.

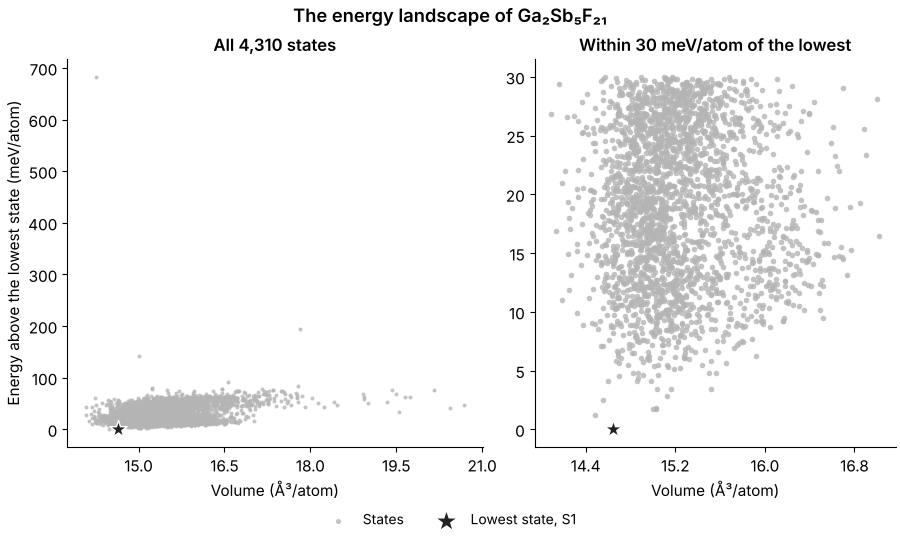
The energy and volume of the 4,310 states that the search relaxed fully, of which 2,559 lie within 30 meV/atom of the lowest. The lowest, S1, has space group P1 and 14.64 Å³/atom. Only the lower starts were followed to the end, so high states are under-counted.

## The low-lying structures

S1, with 28 atoms in the cell that was calculated:
P1; a 4.702, b 8.753, c 10.371, α 94.4, β 90.0, γ 105.5
Ga 0.526 0.409 0.441
Ga 0.105 0.568 0.227
Sb 0.763 0.131 0.676
Sb 0.237 0.988 0.334
Sb 0.473 0.334 0.983
Sb 0.127 0.643 0.684
Sb 0.620 0.846 0.992
F 0.446 0.517 0.902
F 0.944 0.985 0.205
F 0.268 0.237 0.343
F 0.461 0.011 0.072
F 0.918 0.461 0.766
F 0.840 0.557 0.096
F 0.235 0.757 0.908
F 0.658 0.249 0.518
F 0.468 0.221 0.760
F 0.833 0.569 0.533
F 0.826 0.748 0.736
F 0.397 0.728 0.150
F 0.068 0.230 0.931
F 0.639 0.989 0.834
F 0.253 0.408 0.135
F 0.272 0.420 0.572
F 0.439 0.967 0.596
F 0.947 0.992 0.462
F 0.811 0.415 0.310
F 0.019 0.740 0.324
F 0.384 0.562 0.357
Ga has 6 F at 1.82–1.91 Å; Sb has 3 or 4 F at 1.90–2.14 Å.
Volume 14.64 Å³/atom. Energy 0.0 meV/atom.
By those neighbours, the Ga polyhedra share corners with one another and form chains; the Sb polyhedra share corners with one another and form isolated groups. All the bonds between cations and anions together form a three-dimensional network.

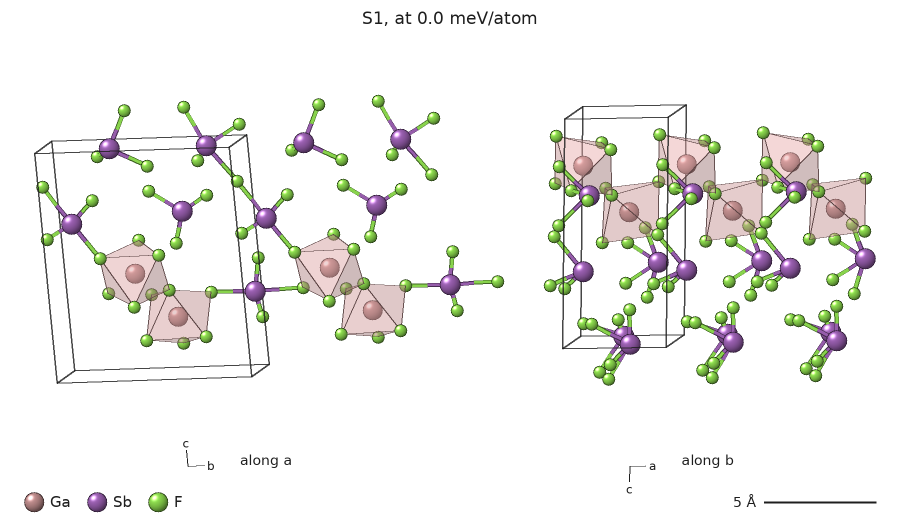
S1, at 0.0 meV/atom, seen along a (left) and along b (right), with its conventional cell outlined. Polyhedra are drawn round Ga.

S2, with 28 atoms in the cell that was calculated:
P1; a 4.732, b 8.635, c 10.061, α 88.6, β 89.2, γ 80.6
Ga 0.478 0.401 0.552
Ga 0.916 0.566 0.780
Sb 0.160 0.135 0.320
Sb 0.793 0.968 0.656
Sb 0.466 0.346 0.015
Sb 0.957 0.631 0.307
Sb 0.383 0.859 0.003
F 0.524 0.533 0.103
F 0.057 0.017 0.783
F 0.701 0.223 0.631
F 0.563 0.013 0.904
F 0.281 0.324 0.230
F 0.148 0.572 0.922
F 0.726 0.810 0.107
F 0.241 0.269 0.482
F 0.551 0.055 0.357
F 0.219 0.572 0.462
F 0.189 0.794 0.272
F 0.626 0.719 0.855
F 0.809 0.245 0.101
F 0.311 0.053 0.126
F 0.754 0.403 0.872
F 0.715 0.410 0.409
F 0.727 0.759 0.429
F 0.095 0.978 0.527
F 0.210 0.423 0.698
F 0.034 0.739 0.691
F 0.666 0.544 0.641
Ga has 6 F at 1.82–1.97 Å; Sb has 3 or 4 F at 1.89–2.19 Å.
Volume 14.48 Å³/atom. Energy +1.2 meV/atom.
By those neighbours, the Ga polyhedra share corners with one another and form chains; the Sb polyhedra share corners with one another and form isolated groups. All the bonds between cations and anions together form a three-dimensional network.

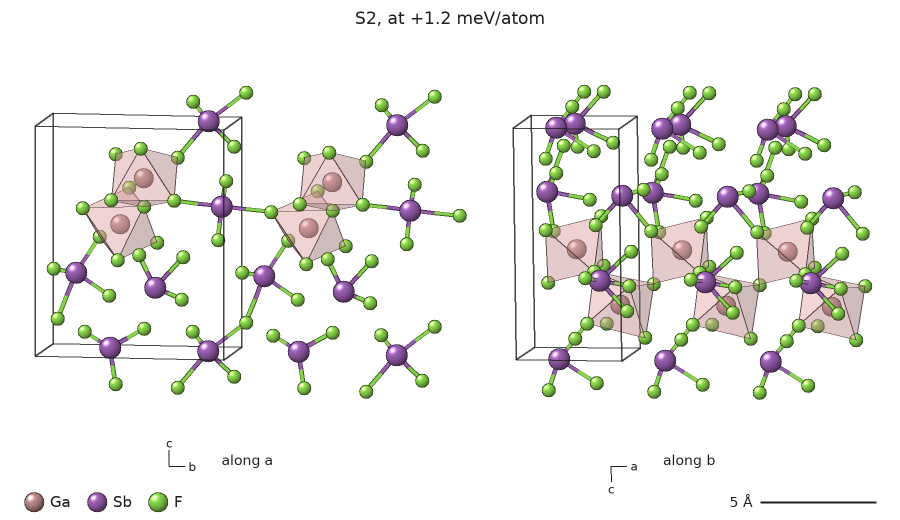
S2, at +1.2 meV/atom, seen along a (left) and along b (right), with its conventional cell outlined. Polyhedra are drawn round Ga.

S3, with 28 atoms in the cell that was calculated:
P1; a 4.859, b 7.327, c 11.882, α 84.7, β 88.5, γ 88.3
Ga 0.041 0.581 0.556
Ga 0.110 0.833 0.731
Sb 0.831 0.962 0.025
Sb 0.324 0.478 0.978
Sb 0.613 0.912 0.340
Sb 0.096 0.410 0.280
Sb 0.607 0.219 0.667
F 0.604 0.033 0.171
F 0.341 0.583 0.203
F 0.142 0.304 0.119
F 0.513 0.820 0.012
F 0.377 0.005 0.750
F 0.867 0.650 0.693
F 0.287 0.756 0.598
F 0.620 0.167 0.956
F 0.414 0.258 0.317
F 0.893 0.908 0.851
F 0.116 0.325 0.893
F 0.991 0.615 0.013
F 0.784 0.405 0.533
F 0.238 0.544 0.423
F 0.821 0.761 0.476
F 0.475 0.122 0.538
F 0.238 0.390 0.640
F 0.916 0.018 0.640
F 0.843 0.745 0.258
F 0.304 0.656 0.824
F 0.926 0.063 0.345
Ga has 6 F at 1.86–1.92 Å; Sb has 4 or 5 F at 1.89–2.19 Å.
Volume 15.03 Å³/atom. Energy +1.7 meV/atom.
By those neighbours, the Ga polyhedra share edges with one another and form isolated groups; the Sb polyhedra share corners with one another and form isolated groups. All the bonds between cations and anions together form a three-dimensional network.

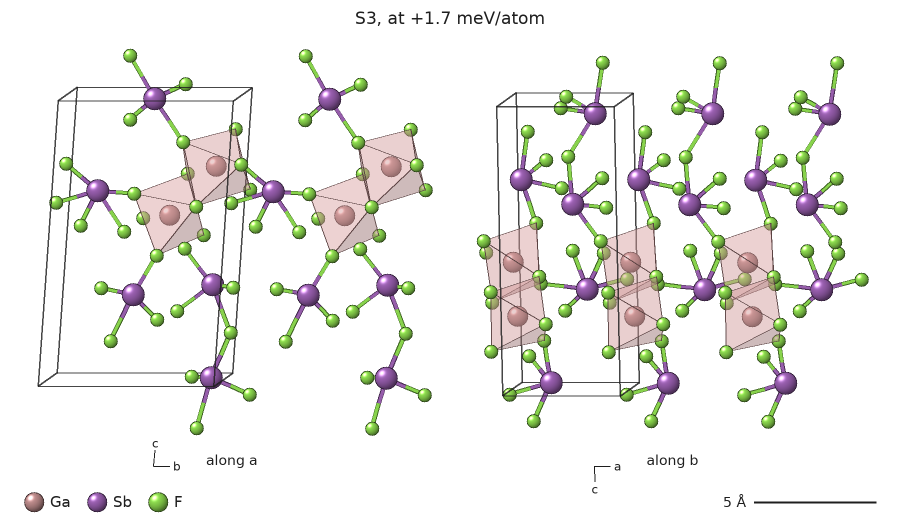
S3, at +1.7 meV/atom, seen along a (left) and along b (right), with its conventional cell outlined. Polyhedra are drawn round Ga.

S4, with 28 atoms in the cell that was calculated:
P1; a 4.731, b 9.002, c 10.282, α 97.6, β 102.0, γ 96.7
Ga 0.224 0.110 0.559
Ga 0.666 0.373 0.558
Sb 0.087 0.077 0.907
Sb 0.848 0.290 0.236
Sb 0.111 0.572 0.911
Sb 0.395 0.741 0.597
Sb 0.697 0.808 0.260
F 0.005 0.824 0.167
F 0.079 0.770 0.861
F 0.447 0.689 0.072
F 0.114 0.023 0.700
F 0.964 0.988 0.412
F 0.477 0.966 0.550
F 0.509 0.260 0.677
F 0.392 0.215 0.435
F 0.951 0.244 0.557
F 0.762 0.440 0.406
F 0.691 0.995 0.825
F 0.574 0.984 0.191
F 0.852 0.186 0.041
F 0.914 0.510 0.696
F 0.449 0.562 0.837
F 0.086 0.273 0.852
F 0.382 0.502 0.550
F 0.771 0.741 0.555
F 0.210 0.709 0.409
F 0.926 0.476 0.171
F 0.441 0.287 0.160
Ga has 6 F at 1.85–1.93 Å; Sb has 4 F at 1.90–2.20 Å.
Volume 15.00 Å³/atom. Energy +1.7 meV/atom.
By those neighbours, the Ga polyhedra share corners and edges with one another and form chains; the Sb polyhedra share corners with one another and form isolated groups. All the bonds between cations and anions together form a three-dimensional network.

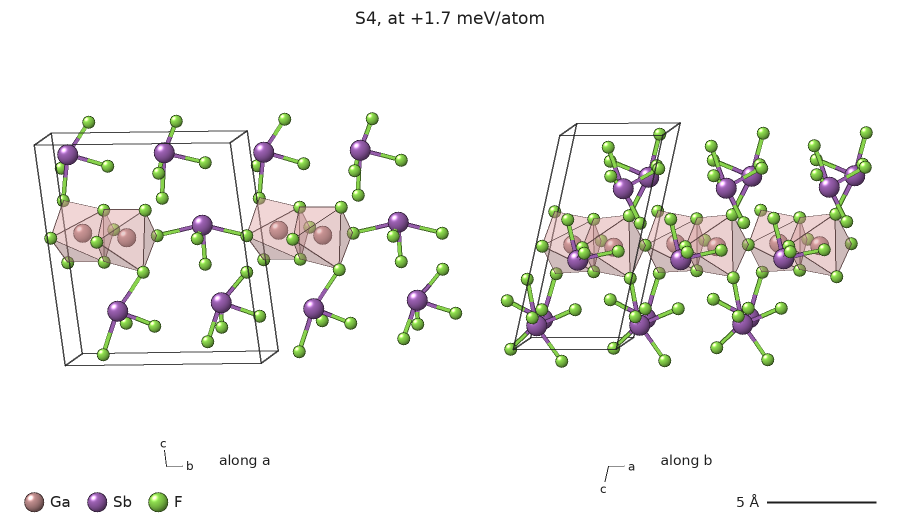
S4, at +1.7 meV/atom, seen along a (left) and along b (right), with its conventional cell outlined. Polyhedra are drawn round Ga.

S5, with 28 atoms in the cell that was calculated:
P1; a 4.859, b 7.364, c 11.854, α 82.6, β 89.7, γ 89.5
Ga 0.933 0.529 0.562
Ga 0.938 0.790 0.730
Sb 0.660 0.946 0.008
Sb 0.153 0.451 0.995
Sb 0.871 0.874 0.315
Sb 0.357 0.367 0.305
Sb 0.467 0.172 0.673
F 0.832 0.038 0.153
F 0.622 0.730 0.238
F 0.353 0.284 0.142
F 0.973 0.787 0.032
F 0.187 0.973 0.753
F 0.721 0.595 0.688
F 0.144 0.724 0.605
F 0.388 0.304 0.913
F 0.122 0.551 0.224
F 0.697 0.853 0.843
F 0.894 0.134 0.936
F 0.468 0.598 0.015
F 0.683 0.347 0.540
F 0.171 0.495 0.443
F 0.730 0.694 0.458
F 0.288 0.117 0.541
F 0.126 0.360 0.665
F 0.731 0.959 0.630
F 0.559 0.016 0.349
F 0.128 0.622 0.836
F 0.040 0.215 0.328
Ga has 6 F at 1.85–1.92 Å; Sb has 4 or 5 F at 1.88–2.22 Å.
Volume 15.03 Å³/atom. Energy +1.8 meV/atom.
By those neighbours, the Ga polyhedra share edges with one another and form isolated groups; the Sb polyhedra share corners with one another and form isolated groups. All the bonds between cations and anions together form a three-dimensional network.

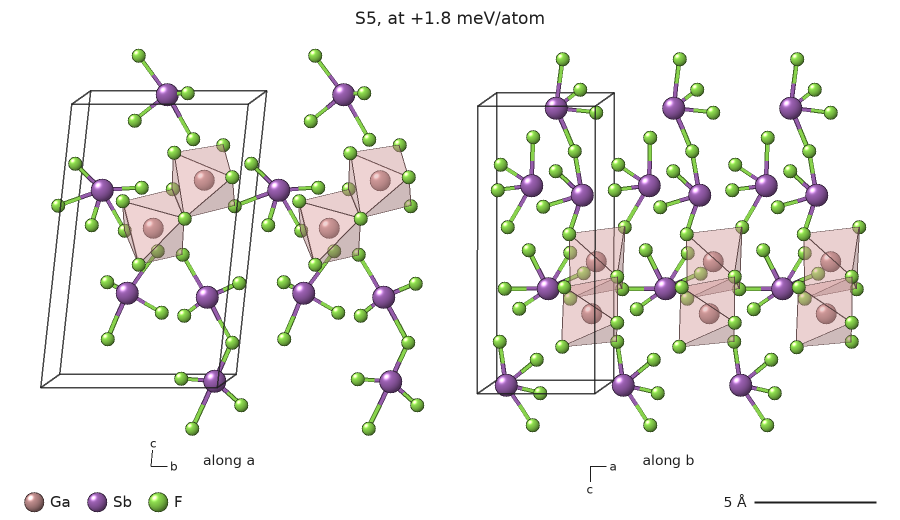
S5, at +1.8 meV/atom, seen along a (left) and along b (right), with its conventional cell outlined. Polyhedra are drawn round Ga.

S6, with 56 atoms in the cell that was calculated:
P1; a 9.051, b 9.401, c 10.206, α 90.5, β 92.2, γ 110.0
Ga 0.394 0.932 0.439
Ga 0.562 0.236 0.218
Ga 0.402 0.434 0.442
Ga 0.559 0.729 0.219
Sb 0.126 0.651 0.674
Sb 0.978 0.374 0.329
Sb 0.341 0.906 0.979
Sb 0.656 0.267 0.669
Sb 0.846 0.109 0.992
Sb 0.122 0.155 0.674
Sb 0.962 0.869 0.338
Sb 0.338 0.411 0.974
Sb 0.621 0.782 0.686
Sb 0.852 0.619 0.990
F 0.531 0.012 0.893
F 0.996 0.024 0.212
F 0.218 0.958 0.354
F 0.012 0.782 0.085
F 0.313 0.801 0.764
F 0.560 0.854 0.084
F 0.789 0.256 0.887
F 0.259 0.755 0.514
F 0.749 0.726 0.570
F 0.565 0.889 0.532
F 0.784 0.981 0.717
F 0.715 0.169 0.139
F 0.246 0.035 0.891
F 0.028 0.167 0.862
F 0.402 0.078 0.119
F 0.404 0.062 0.576
F 0.987 0.267 0.621
F 0.975 0.025 0.467
F 0.413 0.800 0.303
F 0.736 0.367 0.316
F 0.542 0.092 0.351
F 0.519 0.548 0.897
F 0.003 0.530 0.207
F 0.228 0.470 0.352
F 0.005 0.278 0.084
F 0.506 0.277 0.788
F 0.567 0.367 0.088
F 0.795 0.769 0.892
F 0.246 0.270 0.513
F 0.261 0.348 0.757
F 0.561 0.375 0.537
F 0.786 0.472 0.721
F 0.722 0.673 0.141
F 0.226 0.543 0.921
F 0.035 0.686 0.856
F 0.400 0.567 0.130
F 0.415 0.568 0.576
F 0.046 0.806 0.630
F 0.978 0.519 0.464
F 0.413 0.300 0.305
F 0.730 0.873 0.313
F 0.550 0.589 0.352
Ga has 6 F at 1.82–1.95 Å; Sb has 3 or 4 F at 1.88–2.18 Å.
Volume 14.55 Å³/atom. Energy +2.5 meV/atom.
By those neighbours, the Ga polyhedra share corners with one another and form chains; the Sb polyhedra share corners with one another and form isolated groups. All the bonds between cations and anions together form a three-dimensional network.

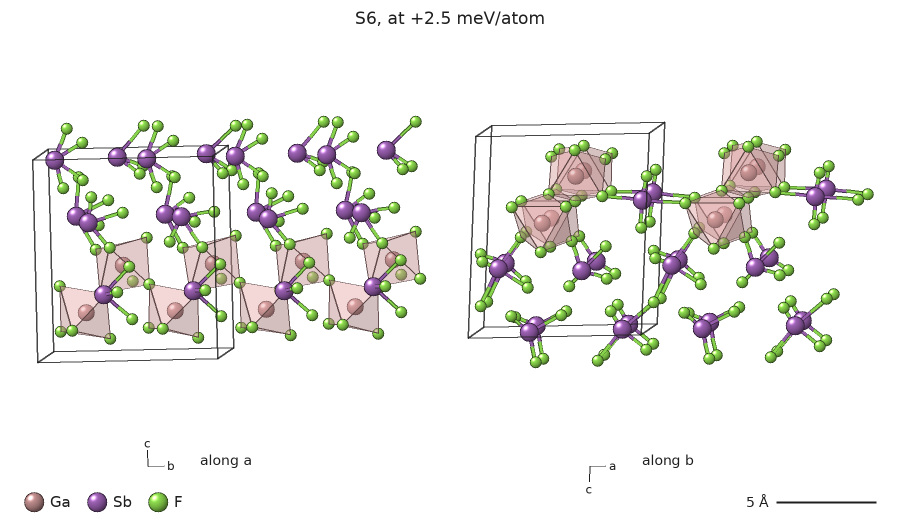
S6, at +2.5 meV/atom, seen along a (left) and along b (right), with its conventional cell outlined. Polyhedra are drawn round Ga.

S7, with 28 atoms in the cell that was calculated:
P1; a 4.690, b 8.047, c 12.082, α 72.0, β 85.8, γ 77.6
Ga 0.161 0.626 0.550
Ga 0.881 0.310 0.636
Sb 0.570 0.997 0.913
Sb 0.496 0.993 0.552
Sb 0.943 0.226 0.207
Sb 0.150 0.545 0.888
Sb 0.407 0.699 0.234
F 0.230 0.286 0.924
F 0.042 0.453 0.498
F 0.957 0.854 0.900
F 0.742 0.537 0.910
F 0.782 0.166 0.556
F 0.550 0.763 0.062
F 0.886 0.074 0.360
F 0.240 0.151 0.663
F 0.747 0.201 0.783
F 0.253 0.782 0.622
F 0.659 0.881 0.703
F 0.521 0.467 0.599
F 0.754 0.766 0.261
F 0.312 0.736 0.409
F 0.740 0.076 0.019
F 0.234 0.955 0.183
F 0.321 0.230 0.256
F 0.005 0.484 0.692
F 0.792 0.778 0.520
F 0.173 0.505 0.053
F 0.792 0.430 0.267
Ga has 6 F at 1.82–1.94 Å; Sb has 3 to 5 F at 1.88–2.24 Å.
Volume 15.13 Å³/atom. Energy +2.8 meV/atom.
By those neighbours, the Ga polyhedra share corners and edges with one another and form chains; the Sb polyhedra share corners with one another and form isolated groups. All the bonds between cations and anions together form isolated groups and a three-dimensional network.

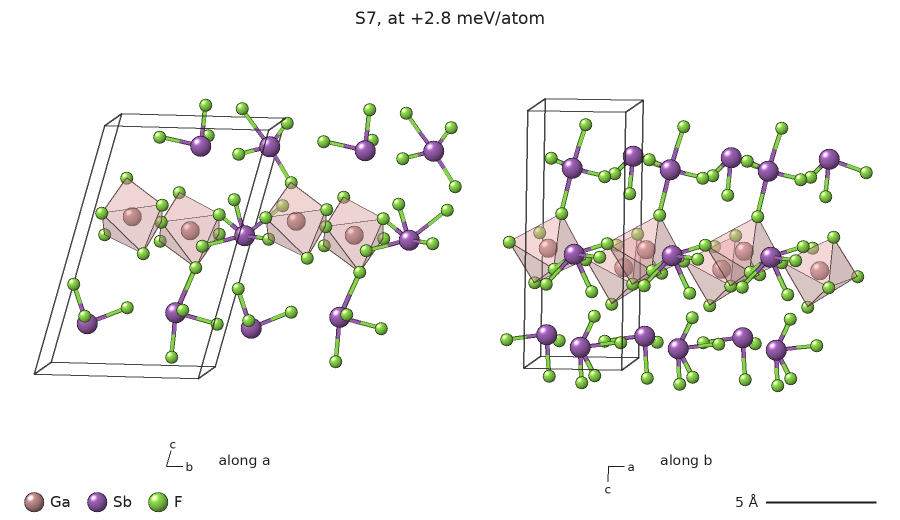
S7, at +2.8 meV/atom, seen along a (left) and along b (right), with its conventional cell outlined. Polyhedra are drawn round Ga.

S8, with 28 atoms in the cell that was calculated:
P1; a 4.705, b 9.043, c 11.050, α 110.7, β 99.7, γ 97.3
Ga 0.225 0.130 0.551
Ga 0.674 0.394 0.552
Sb 0.084 0.141 0.892
Sb 0.867 0.235 0.232
Sb 0.143 0.641 0.901
Sb 0.394 0.769 0.586
Sb 0.695 0.754 0.248
F 0.034 0.751 0.173
F 0.082 0.915 0.839
F 0.465 0.613 0.047
F 0.100 0.085 0.688
F 0.956 0.966 0.407
F 0.471 0.983 0.542
F 0.510 0.315 0.669
F 0.394 0.201 0.430
F 0.953 0.263 0.548
F 0.773 0.424 0.405
F 0.674 0.099 0.813
F 0.600 0.920 0.187
F 0.875 0.094 0.038
F 0.929 0.568 0.691
F 0.480 0.662 0.830
F 0.073 0.411 0.844
F 0.388 0.519 0.544
F 0.772 0.761 0.544
F 0.209 0.684 0.402
F 0.936 0.406 0.170
F 0.454 0.209 0.161
Ga has 6 F at 1.86–1.93 Å; Sb has 4 F at 1.90–2.22 Å.
Volume 15.16 Å³/atom. Energy +3.4 meV/atom.
By those neighbours, the Ga polyhedra share corners and edges with one another and form chains; the Sb polyhedra share corners with one another and form isolated groups. All the bonds between cations and anions together form a three-dimensional network.

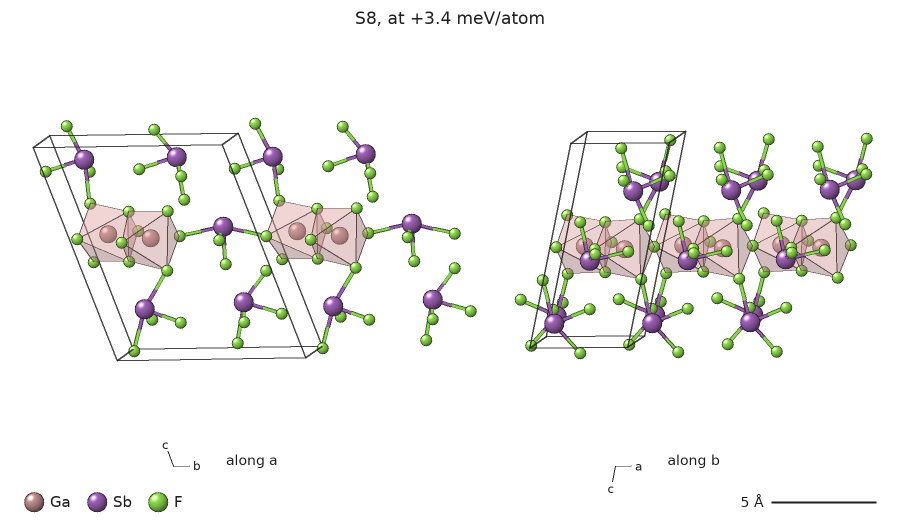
S8, at +3.4 meV/atom, seen along a (left) and along b (right), with its conventional cell outlined. Polyhedra are drawn round Ga.

S9, with 28 atoms in the cell that was calculated:
P1; a 4.921, b 7.243, c 12.064, α 98.1, β 96.7, γ 94.2
Ga 0.372 0.593 0.430
Ga 0.218 0.831 0.257
Sb 0.338 0.956 0.960
Sb 0.856 0.474 0.004
Sb 0.928 0.912 0.637
Sb 0.449 0.415 0.700
Sb 0.759 0.221 0.324
F 0.126 0.990 0.806
F 0.349 0.632 0.790
F 0.556 0.336 0.859
F 0.012 0.794 0.961
F 0.929 0.983 0.245
F 0.483 0.663 0.293
F 0.097 0.750 0.390
F 0.682 0.297 0.085
F 0.086 0.298 0.702
F 0.369 0.922 0.139
F 0.140 0.161 0.013
F 0.550 0.619 0.021
F 0.652 0.437 0.452
F 0.235 0.556 0.563
F 0.604 0.798 0.509
F 0.924 0.143 0.457
F 0.160 0.381 0.344
F 0.436 0.032 0.353
F 0.810 0.692 0.697
F 0.005 0.627 0.165
F 0.632 0.036 0.692
Ga has 6 F at 1.86–1.92 Å; Sb has 4 or 5 F at 1.90–2.26 Å.
Volume 15.04 Å³/atom. Energy +3.4 meV/atom.
By those neighbours, the Ga polyhedra share edges with one another and form isolated groups; the Sb polyhedra share corners with one another and form isolated groups. All the bonds between cations and anions together form a three-dimensional network.

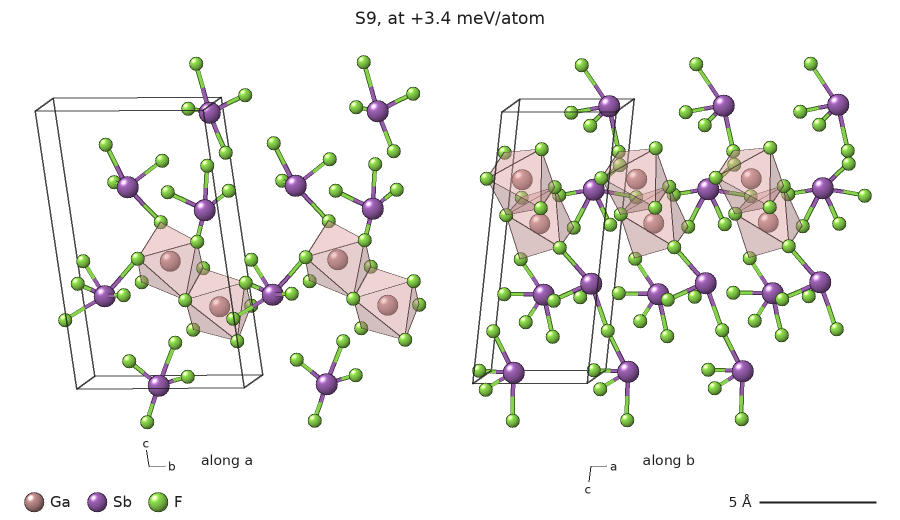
S9, at +3.4 meV/atom, seen along a (left) and along b (right), with its conventional cell outlined. Polyhedra are drawn round Ga.

S10, with 28 atoms in the cell that was calculated:
P1; a 4.670, b 9.127, c 10.619, α 98.2, β 98.9, γ 99.4
Ga 0.660 0.109 0.566
Ga 0.124 0.372 0.560
Sb 0.494 0.095 0.905
Sb 0.323 0.298 0.242
Sb 0.344 0.572 0.898
Sb 0.851 0.741 0.603
Sb 0.352 0.822 0.257
F 0.762 0.895 0.267
F 0.295 0.748 0.822
F 0.412 0.731 0.061
F 0.515 0.034 0.704
F 0.399 0.984 0.424
F 0.902 0.966 0.562
F 0.947 0.264 0.679
F 0.843 0.213 0.446
F 0.393 0.241 0.558
F 0.235 0.438 0.414
F 0.083 0.036 0.835
F 0.278 0.986 0.169
F 0.907 0.280 0.182
F 0.381 0.504 0.693
F 0.763 0.623 0.914
F 0.547 0.290 0.857
F 0.856 0.504 0.567
F 0.229 0.752 0.554
F 0.676 0.696 0.423
F 0.396 0.488 0.186
F 0.310 0.221 0.045
Ga has 6 F at 1.85–1.92 Å; Sb has 4 F at 1.90–2.22 Å.
Volume 15.52 Å³/atom. Energy +3.5 meV/atom.
By those neighbours, the Ga polyhedra share corners and edges with one another and form chains; the Sb polyhedra share corners with one another and form isolated groups. All the bonds between cations and anions together form a three-dimensional network.

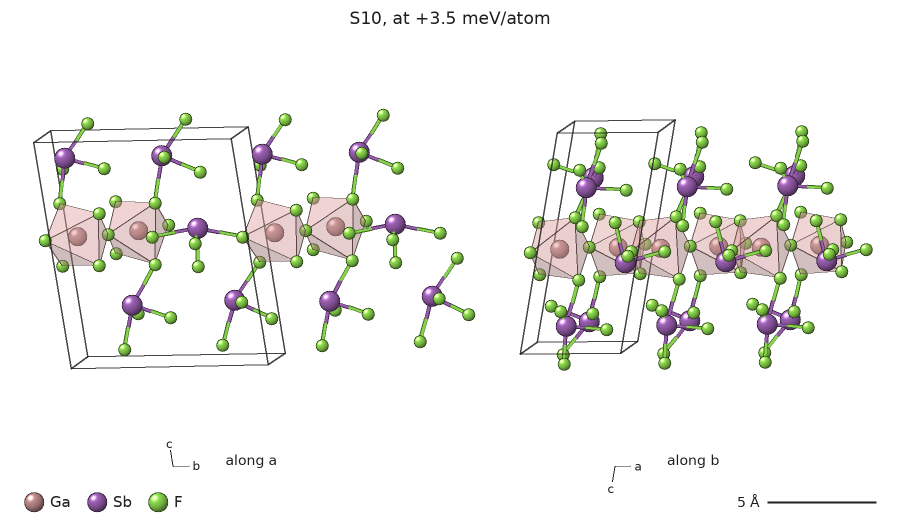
S10, at +3.5 meV/atom, seen along a (left) and along b (right), with its conventional cell outlined. Polyhedra are drawn round Ga.

S11, with 28 atoms in the cell that was calculated:
P1; a 4.683, b 7.714, c 11.758, α 86.2, β 79.5, γ 85.9
Ga 0.513 0.381 0.478
Ga 0.200 0.527 0.293
Sb 0.081 0.125 0.727
Sb 0.908 0.985 0.365
Sb 0.120 0.283 0.020
Sb 0.702 0.657 0.723
Sb 0.628 0.784 0.043
F 0.788 0.566 0.982
F 0.203 0.078 0.114
F 0.695 0.160 0.496
F 0.243 0.731 0.032
F 0.402 0.547 0.824
F 0.083 0.416 0.174
F 0.658 0.842 0.866
F 0.180 0.297 0.571
F 0.470 0.172 0.738
F 0.603 0.488 0.604
F 0.402 0.816 0.677
F 0.525 0.608 0.196
F 0.938 0.348 0.787
F 0.062 0.072 0.903
F 0.720 0.243 0.072
F 0.323 0.589 0.430
F 0.519 0.936 0.355
F 0.905 0.840 0.502
F 0.862 0.450 0.388
F 0.009 0.748 0.278
F 0.399 0.315 0.339
Ga has 6 F at 1.85–1.93 Å; Sb has 4 F at 1.88–2.26 Å.
Volume 14.86 Å³/atom. Energy +4.1 meV/atom.
By those neighbours, the Ga polyhedra share corners and edges with one another and form chains; the Sb polyhedra share corners with one another and form isolated groups. All the bonds between cations and anions together form a three-dimensional network.

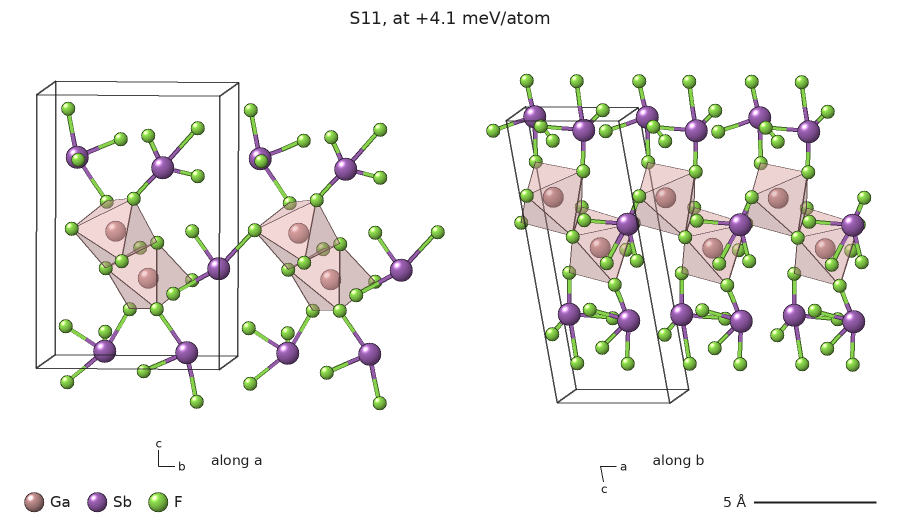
S11, at +4.1 meV/atom, seen along a (left) and along b (right), with its conventional cell outlined. Polyhedra are drawn round Ga.

S12, with 56 atoms in the cell that was calculated:
P1; a 4.659, b 8.612, c 21.152, α 86.8, β 87.0, γ 74.9
Ga 0.565 0.377 0.774
Ga 0.959 0.527 0.885
Ga 0.438 0.413 0.273
Ga 0.829 0.570 0.380
Sb 0.236 0.126 0.661
Sb 0.862 0.947 0.832
Sb 0.310 0.392 0.509
Sb 0.962 0.656 0.665
Sb 0.317 0.884 0.497
Sb 0.246 0.119 0.158
Sb 0.734 0.994 0.328
Sb 0.569 0.301 0.005
Sb 0.873 0.635 0.153
Sb 0.427 0.821 0.002
F 0.328 0.580 0.552
F 0.132 0.968 0.894
F 0.819 0.205 0.818
F 0.608 0.980 0.961
F 0.286 0.544 0.723
F 0.212 0.508 0.949
F 0.680 0.810 0.540
F 0.441 0.214 0.735
F 0.370 0.306 0.618
F 0.777 0.766 0.737
F 0.212 0.802 0.647
F 0.659 0.690 0.924
F 0.914 0.416 0.546
F 0.215 0.077 0.564
F 0.798 0.364 0.927
F 0.838 0.397 0.711
F 0.634 0.998 0.649
F 0.173 0.945 0.769
F 0.253 0.384 0.835
F 0.084 0.702 0.845
F 0.689 0.527 0.821
F 0.586 0.495 0.042
F 0.023 0.001 0.388
F 0.700 0.245 0.319
F 0.483 0.043 0.452
F 0.095 0.445 0.114
F 0.109 0.567 0.445
F 0.805 0.734 0.041
F 0.316 0.247 0.236
F 0.554 0.210 0.118
F 0.140 0.571 0.229
F 0.190 0.736 0.127
F 0.553 0.742 0.423
F 0.974 0.204 0.029
F 0.405 0.973 0.078
F 0.703 0.420 0.428
F 0.708 0.422 0.208
F 0.562 0.958 0.197
F 0.038 0.985 0.263
F 0.144 0.419 0.338
F 0.949 0.740 0.337
F 0.566 0.572 0.314
Ga has 6 F at 1.80–1.99 Å; Sb has 3 or 4 F at 1.90–2.19 Å.
Volume 14.60 Å³/atom. Energy +4.1 meV/atom.
By those neighbours, the Ga polyhedra share corners with one another and form chains; the Sb polyhedra share corners with one another and form isolated groups. All the bonds between cations and anions together form a three-dimensional network.

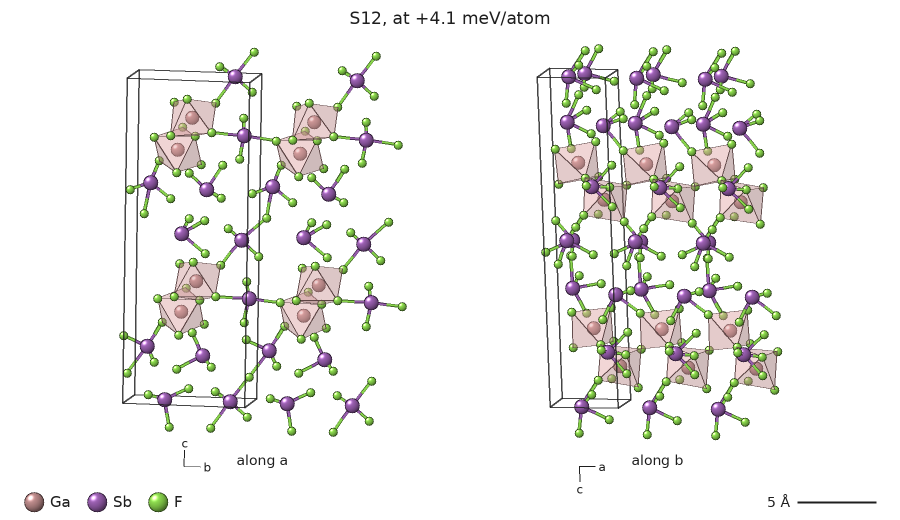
S12, at +4.1 meV/atom, seen along a (left) and along b (right), with its conventional cell outlined. Polyhedra are drawn round Ga.

S13, with 28 atoms in the cell that was calculated:
P1; a 4.752, b 7.397, c 12.010, α 90.7, β 96.5, γ 90.6
Ga 0.489 0.586 0.473
Ga 0.821 0.449 0.297
Sb 0.724 0.811 0.723
Sb 0.085 0.988 0.373
Sb 0.864 0.696 0.026
Sb 0.247 0.309 0.731
Sb 0.368 0.204 0.056
F 0.238 0.436 0.004
F 0.791 0.902 0.117
F 0.338 0.821 0.489
F 0.744 0.260 0.025
F 0.519 0.466 0.813
F 0.977 0.577 0.185
F 0.300 0.156 0.883
F 0.808 0.677 0.563
F 0.034 0.961 0.694
F 0.369 0.489 0.601
F 0.557 0.164 0.695
F 0.507 0.379 0.199
F 0.004 0.638 0.780
F 0.792 0.896 0.890
F 0.243 0.788 0.033
F 0.661 0.373 0.428
F 0.152 0.158 0.492
F 0.440 0.032 0.319
F 0.145 0.524 0.390
F 0.984 0.226 0.275
F 0.634 0.662 0.339
Ga has 6 F at 1.85–1.91 Å; Sb has 4 F at 1.89–2.23 Å.
Volume 14.98 Å³/atom. Energy +4.1 meV/atom.
By those neighbours, the Ga polyhedra share corners and edges with one another and form chains; the Sb polyhedra share corners with one another and form isolated groups. All the bonds between cations and anions together form a three-dimensional network.

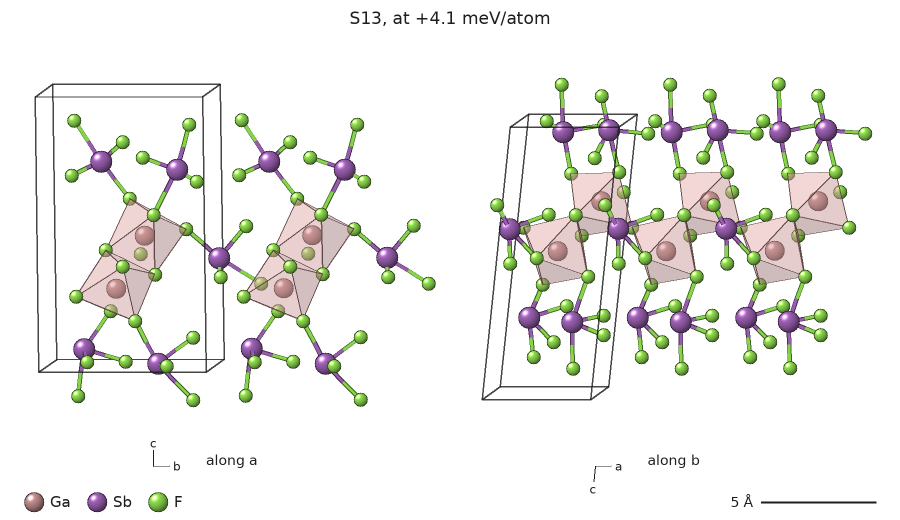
S13, at +4.1 meV/atom, seen along a (left) and along b (right), with its conventional cell outlined. Polyhedra are drawn round Ga.

S14, with 56 atoms in the cell that was calculated:
P1; a 4.680, b 13.589, c 14.323, α 111.0, β 97.0, γ 96.2
Ga 0.499 0.458 0.944
Ga 0.166 0.625 0.930
Ga 0.951 0.956 0.447
Ga 0.612 0.120 0.421
Sb 0.050 0.207 0.940
Sb 0.118 0.816 0.193
Sb 0.715 0.609 0.673
Sb 0.924 0.473 0.205
Sb 0.575 0.879 0.932
Sb 0.524 0.703 0.447
Sb 0.572 0.263 0.684
Sb 0.290 0.138 0.163
Sb 0.305 0.947 0.707
Sb 0.071 0.374 0.428
F 0.085 0.295 0.287
F 0.979 0.517 0.609
F 0.591 0.337 0.846
F 0.159 0.860 0.901
F 0.619 0.369 0.203
F 0.967 0.638 0.814
F 0.045 0.493 0.371
F 0.170 0.370 0.949
F 0.464 0.220 0.973
F 0.696 0.447 0.061
F 0.680 0.576 0.263
F 0.486 0.716 0.925
F 0.036 0.286 0.081
F 0.071 0.090 0.000
F 0.667 0.406 0.696
F 0.380 0.585 0.027
F 0.116 0.675 0.190
F 0.702 0.797 0.163
F 0.835 0.540 0.936
F 0.071 0.743 0.032
F 0.290 0.499 0.845
F 0.897 0.092 0.171
F 0.533 0.994 0.868
F 0.046 0.838 0.346
F 0.655 0.361 0.404
F 0.989 0.722 0.673
F 0.393 0.128 0.307
F 0.584 0.798 0.791
F 0.630 0.867 0.452
F 0.940 0.724 0.474
F 0.179 0.953 0.562
F 0.274 0.098 0.758
F 0.933 0.208 0.416
F 0.503 0.786 0.586
F 0.565 0.590 0.511
F 0.324 0.988 0.111
F 0.823 0.083 0.525
F 0.693 0.992 0.694
F 0.169 0.278 0.674
F 0.278 0.038 0.431
F 0.513 0.236 0.525
F 0.733 0.991 0.343
Ga has 6 F at 1.84–1.94 Å; Sb has 3 or 4 F at 1.88–2.27 Å (uncounted ones from 2.28).
Volume 14.87 Å³/atom. Energy +4.3 meV/atom.
By those neighbours, the Ga polyhedra share corners and edges with one another and form chains; the Sb polyhedra share corners with one another and form isolated groups. All the bonds between cations and anions together form a three-dimensional network.

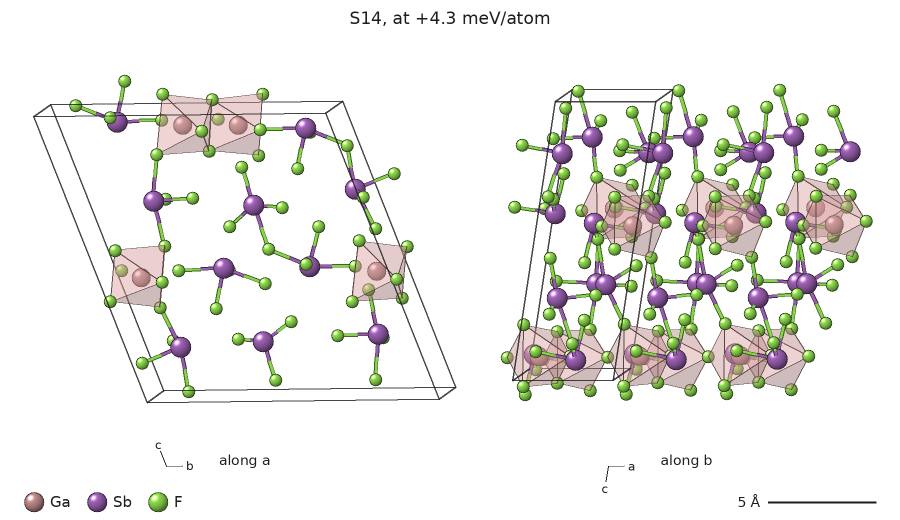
S14, at +4.3 meV/atom, seen along a (left) and along b (right), with its conventional cell outlined. Polyhedra are drawn round Ga.

S15, with 56 atoms in the cell that was calculated:
P1; a 4.678, b 8.551, c 21.026, α 86.5, β 89.1, γ 78.7
Ga 0.898 0.582 0.222
Ga 0.470 0.420 0.116
Ga 0.888 0.571 0.723
Ga 0.446 0.424 0.611
Sb 0.383 0.866 0.338
Sb 0.762 0.995 0.170
Sb 0.861 0.684 0.502
Sb 0.490 0.362 0.344
Sb 0.182 0.154 0.491
Sb 0.395 0.843 0.844
Sb 0.889 0.006 0.680
Sb 0.891 0.653 0.999
Sb 0.501 0.339 0.843
Sb 0.220 0.142 0.996
F 0.035 0.517 0.451
F 0.029 0.010 0.100
F 0.999 0.754 0.171
F 0.539 0.984 0.030
F 0.529 0.557 0.379
F 0.739 0.433 0.053
F 0.452 0.280 0.451
F 0.635 0.746 0.261
F 0.739 0.812 0.387
F 0.734 0.423 0.266
F 0.881 0.274 0.372
F 0.323 0.261 0.075
F 0.162 0.799 0.473
F 0.303 0.044 0.403
F 0.197 0.580 0.067
F 0.167 0.578 0.283
F 0.550 0.034 0.294
F 0.064 0.014 0.226
F 0.615 0.577 0.158
F 0.706 0.250 0.162
F 0.169 0.429 0.177
F 0.058 0.477 0.952
F 0.994 0.989 0.593
F 0.003 0.752 0.681
F 0.520 0.006 0.519
F 0.552 0.532 0.879
F 0.700 0.448 0.547
F 0.508 0.252 0.956
F 0.618 0.721 0.768
F 0.760 0.785 0.888
F 0.719 0.402 0.764
F 0.897 0.242 0.866
F 0.273 0.276 0.571
F 0.201 0.759 0.967
F 0.340 0.019 0.911
F 0.164 0.596 0.570
F 0.148 0.553 0.788
F 0.549 0.013 0.797
F 0.509 0.971 0.664
F 0.613 0.571 0.658
F 0.697 0.247 0.652
F 0.166 0.425 0.678
Ga has 6 F at 1.81–1.94 Å; Sb has 3 or 4 F at 1.89–2.17 Å.
Volume 14.70 Å³/atom. Energy +4.6 meV/atom.
By those neighbours, the Ga polyhedra share corners with one another and form chains; the Sb polyhedra share corners with one another and form isolated groups. All the bonds between cations and anions together form a three-dimensional network.

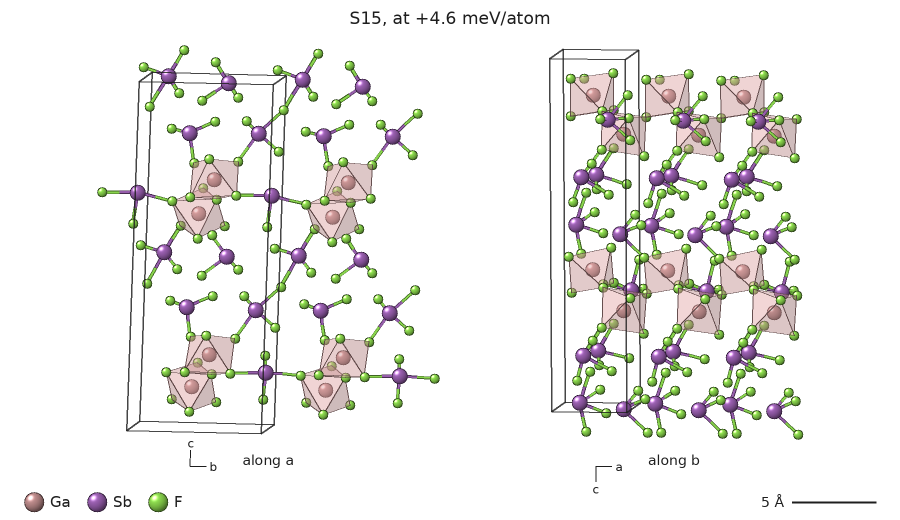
S15, at +4.6 meV/atom, seen along a (left) and along b (right), with its conventional cell outlined. Polyhedra are drawn round Ga.

S16, with 28 atoms in the cell that was calculated:
P1; a 4.783, b 7.419, c 11.991, α 94.7, β 96.4, γ 90.2
Ga 0.603 0.593 0.518
Ga 0.265 0.475 0.694
Sb 0.074 0.798 0.286
Sb 0.992 0.999 0.640
Sb 0.179 0.764 0.972
Sb 0.551 0.288 0.249
Sb 0.661 0.267 0.944
F 0.866 0.612 0.990
F 0.396 0.089 0.875
F 0.776 0.814 0.507
F 0.355 0.415 0.988
F 0.875 0.147 0.288
F 0.127 0.624 0.809
F 0.551 0.140 0.090
F 0.282 0.671 0.431
F 0.309 0.628 0.211
F 0.725 0.472 0.391
F 0.391 0.958 0.314
F 0.565 0.406 0.794
F 0.791 0.437 0.177
F 0.045 0.893 0.125
F 0.912 0.924 0.903
F 0.424 0.387 0.562
F 0.024 0.117 0.509
F 0.614 0.069 0.655
F 0.941 0.535 0.603
F 0.077 0.263 0.718
F 0.460 0.684 0.656
Ga has 6 F at 1.86–1.92 Å; Sb has 4 F at 1.88–2.19 Å.
Volume 15.05 Å³/atom. Energy +4.6 meV/atom.
By those neighbours, the Ga polyhedra share corners and edges with one another and form chains; the Sb polyhedra share corners with one another and form isolated groups. All the bonds between cations and anions together form a three-dimensional network.

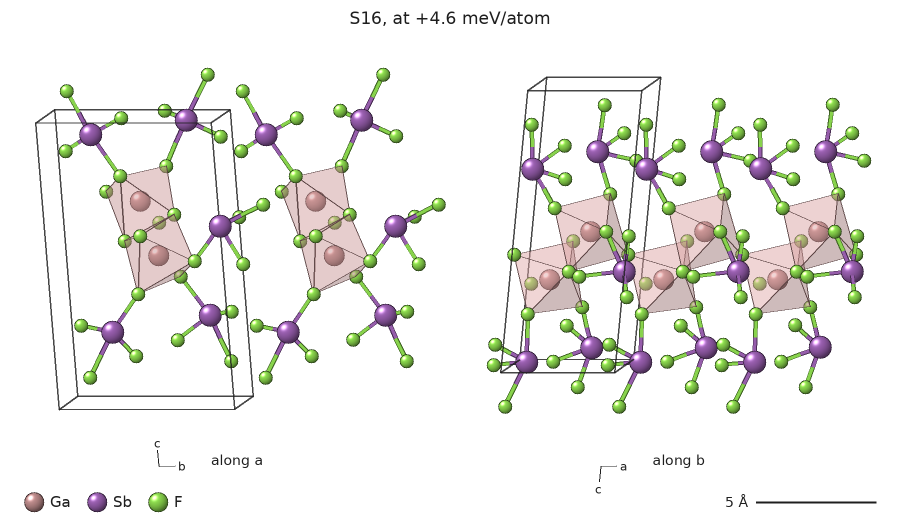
S16, at +4.6 meV/atom, seen along a (left) and along b (right), with its conventional cell outlined. Polyhedra are drawn round Ga.

S17, with 28 atoms in the cell that was calculated:
P1; a 4.690, b 7.807, c 11.697, α 85.3, β 79.4, γ 83.7
Ga 0.236 0.613 0.447
Ga 0.914 0.759 0.261
Sb 0.347 0.012 0.009
Sb 0.834 0.510 0.992
Sb 0.409 0.883 0.689
Sb 0.800 0.357 0.696
Sb 0.554 0.209 0.327
F 0.385 0.066 0.832
F 0.668 0.582 0.753
F 0.770 0.304 0.874
F 0.965 0.966 0.996
F 0.711 0.976 0.239
F 0.131 0.551 0.306
F 0.580 0.685 0.358
F 0.434 0.478 0.046
F 0.192 0.389 0.709
F 0.237 0.843 0.166
F 0.917 0.308 0.092
F 0.519 0.793 0.954
F 0.441 0.392 0.460
F 0.911 0.525 0.538
F 0.311 0.710 0.577
F 0.479 0.051 0.459
F 0.944 0.208 0.354
F 0.030 0.821 0.399
F 0.139 0.768 0.800
F 0.806 0.648 0.141
F 0.076 0.036 0.658
Ga has 6 F at 1.86–1.92 Å; Sb has 4 F at 1.88–2.28 Å.
Volume 14.91 Å³/atom. Energy +4.6 meV/atom.
By those neighbours, the Ga polyhedra share corners and edges with one another and form chains; the Sb polyhedra share corners with one another and form isolated groups. All the bonds between cations and anions together form a three-dimensional network.

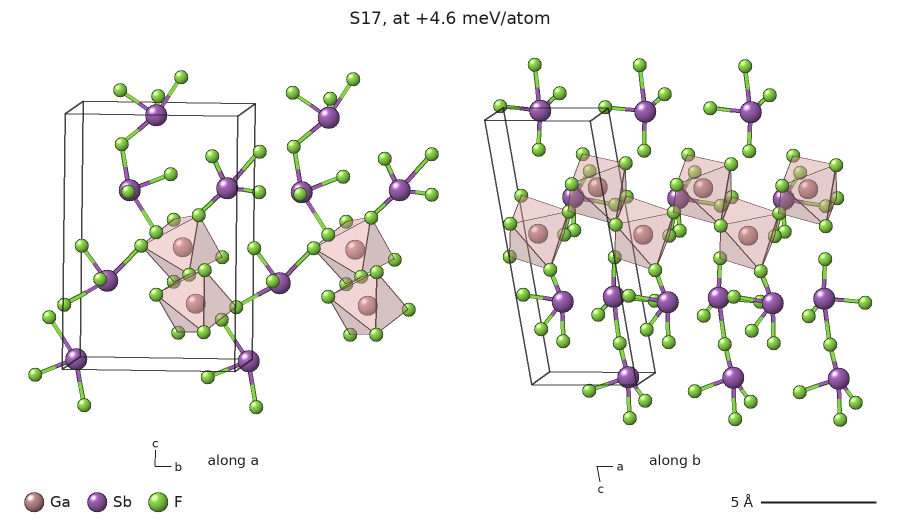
S17, at +4.6 meV/atom, seen along a (left) and along b (right), with its conventional cell outlined. Polyhedra are drawn round Ga.

S18, with 56 atoms in the cell that was calculated:
P1; a 4.731, b 9.019, c 21.052, α 79.4, β 83.7, γ 82.3
Ga 0.763 0.220 0.726
Ga 0.211 0.957 0.728
Ga 0.555 0.709 0.236
Ga 0.006 0.452 0.229
Sb 0.549 0.377 0.556
Sb 0.496 0.656 0.879
Sb 0.549 0.882 0.560
Sb 0.058 0.587 0.710
Sb 0.357 0.155 0.884
Sb 0.394 0.920 0.065
Sb 0.293 0.274 0.390
Sb 0.322 0.430 0.056
Sb 0.741 0.090 0.216
Sb 0.036 0.788 0.386
F 0.731 0.137 0.913
F 0.541 0.666 0.583
F 0.243 0.068 0.982
F 0.611 0.359 0.657
F 0.556 0.292 0.797
F 0.040 0.348 0.729
F 0.010 0.109 0.669
F 0.956 0.063 0.786
F 0.482 0.091 0.727
F 0.375 0.834 0.799
F 0.165 0.420 0.591
F 0.556 0.540 0.975
F 0.529 0.832 0.915
F 0.425 0.872 0.661
F 0.919 0.859 0.591
F 0.577 0.161 0.582
F 0.956 0.814 0.730
F 0.653 0.591 0.729
F 0.113 0.550 0.799
F 0.276 0.346 0.913
F 0.103 0.673 0.911
F 0.337 0.708 0.440
F 0.411 0.113 0.090
F 0.809 0.829 0.476
F 0.404 0.848 0.167
F 0.355 0.786 0.306
F 0.822 0.845 0.238
F 0.798 0.609 0.174
F 0.763 0.552 0.291
F 0.279 0.582 0.232
F 0.167 0.309 0.295
F 0.992 0.935 0.090
F 0.243 0.491 0.374
F 0.319 0.316 0.487
F 0.213 0.373 0.160
F 0.696 0.382 0.085
F 0.276 0.630 0.078
F 0.731 0.319 0.231
F 0.138 0.076 0.229
F 0.657 0.058 0.308
F 0.142 0.985 0.386
F 0.895 0.277 0.419
Ga has 6 F at 1.85–1.92 Å; Sb has 4 F at 1.90–2.22 Å.
Volume 15.57 Å³/atom. Energy +4.8 meV/atom.

S19, with 28 atoms in the cell that was calculated:
P1; a 4.903, b 7.231, c 11.746, α 88.1, β 87.7, γ 86.4
Ga 0.140 0.517 0.554
Ga 0.044 0.228 0.732
Sb 0.290 0.040 0.037
Sb 0.794 0.539 0.983
Sb 0.236 0.107 0.358
Sb 0.677 0.604 0.295
Sb 0.572 0.853 0.665
F 0.165 0.968 0.205
F 0.410 0.253 0.242
F 0.571 0.670 0.121
F 0.979 0.212 0.054
F 0.771 0.055 0.748
F 0.300 0.409 0.688
F 0.881 0.344 0.599
F 0.581 0.723 0.896
F 0.022 0.581 0.216
F 0.233 0.123 0.854
F 0.042 0.860 0.999
F 0.481 0.391 0.995
F 0.420 0.678 0.527
F 0.897 0.248 0.337
F 0.320 0.343 0.457
F 0.713 0.974 0.532
F 0.961 0.701 0.650
F 0.246 0.061 0.636
F 0.677 0.870 0.300
F 0.841 0.397 0.822
F 0.946 0.622 0.433
Ga has 6 F at 1.85–1.92 Å; Sb has 4 or 5 F at 1.89–2.27 Å.
Volume 14.82 Å³/atom. Energy +4.8 meV/atom.

S20, with 56 atoms in the cell that was calculated:
P1; a 4.782, b 11.736, c 14.897, α 94.8, β 91.1, γ 91.3
Ga 0.946 0.445 0.259
Ga 0.929 0.274 0.393
Ga 0.961 0.434 0.757
Ga 0.935 0.264 0.892
Sb 0.617 0.991 0.468
Sb 0.104 0.020 0.225
Sb 0.851 0.688 0.431
Sb 0.325 0.714 0.185
Sb 0.475 0.331 0.083
Sb 0.608 0.978 0.964
Sb 0.128 0.006 0.722
Sb 0.708 0.650 0.944
Sb 0.348 0.704 0.678
Sb 0.478 0.326 0.582
F 0.702 0.818 0.013
F 0.576 0.760 0.358
F 0.271 0.878 0.139
F 0.935 0.965 0.393
F 0.169 0.245 0.488
F 0.723 0.317 0.290
F 0.151 0.399 0.359
F 0.341 0.107 0.153
F 0.072 0.779 0.272
F 0.676 0.158 0.420
F 0.844 0.035 0.065
F 0.432 0.984 0.293
F 0.702 0.469 0.165
F 0.202 0.564 0.245
F 0.742 0.547 0.335
F 0.302 0.464 0.048
F 0.146 0.345 0.178
F 0.725 0.367 0.969
F 0.547 0.633 0.496
F 0.125 0.171 0.315
F 0.010 0.672 0.109
F 0.769 0.840 0.515
F 0.594 0.741 0.850
F 0.314 0.877 0.633
F 0.936 0.951 0.896
F 0.175 0.247 0.992
F 0.734 0.306 0.789
F 0.160 0.390 0.859
F 0.362 0.101 0.656
F 0.088 0.778 0.757
F 0.686 0.151 0.926
F 0.862 0.057 0.563
F 0.453 0.975 0.793
F 0.713 0.457 0.663
F 0.202 0.556 0.738
F 0.743 0.532 0.831
F 0.280 0.455 0.554
F 0.161 0.331 0.682
F 0.719 0.372 0.470
F 0.094 0.679 0.927
F 0.130 0.157 0.820
F 0.039 0.670 0.596
Ga has 6 F at 1.86–1.94 Å; Sb has 4 or 5 F at 1.87–2.20 Å.
Volume 14.87 Å³/atom. Energy +4.8 meV/atom.

S21, with 28 atoms in the cell that was calculated:
P1; a 4.681, b 9.063, c 10.574, α 98.9, β 98.0, γ 97.1
Ga 0.655 0.118 0.573
Ga 0.099 0.381 0.572
Sb 0.489 0.101 0.911
Sb 0.309 0.310 0.253
Sb 0.323 0.591 0.913
Sb 0.823 0.749 0.609
Sb 0.260 0.821 0.266
F 0.645 0.853 0.225
F 0.418 0.782 0.862
F 0.169 0.722 0.064
F 0.516 0.036 0.710
F 0.409 0.991 0.434
F 0.907 0.974 0.569
F 0.926 0.270 0.688
F 0.840 0.221 0.455
F 0.383 0.252 0.570
F 0.219 0.450 0.429
F 0.086 0.034 0.846
F 0.189 0.997 0.194
F 0.898 0.297 0.197
F 0.332 0.517 0.709
F 0.921 0.580 0.842
F 0.500 0.292 0.857
F 0.815 0.510 0.568
F 0.209 0.749 0.569
F 0.669 0.711 0.429
F 0.369 0.500 0.197
F 0.298 0.228 0.057
Ga has 6 F at 1.86–1.93 Å; Sb has 4 F at 1.90–2.21 Å.
Volume 15.50 Å³/atom. Energy +4.8 meV/atom.

S22, with 56 atoms in the cell that was calculated:
P1; a 4.678, b 8.085, c 23.023, α 88.6, β 89.9, γ 77.7
Ga 0.826 0.107 0.275
Ga 0.105 0.380 0.317
Ga 0.848 0.600 0.776
Ga 0.126 0.873 0.819
Sb 0.423 0.539 0.457
Sb 0.493 0.739 0.278
Sb 0.058 0.673 0.104
Sb 0.859 0.005 0.446
Sb 0.592 0.185 0.118
Sb 0.434 0.047 0.958
Sb 0.512 0.231 0.778
Sb 0.081 0.166 0.607
Sb 0.855 0.512 0.945
Sb 0.606 0.677 0.618
F 0.776 0.245 0.462
F 0.945 0.305 0.248
F 0.030 0.681 0.454
F 0.448 0.002 0.455
F 0.205 0.566 0.278
F 0.452 0.207 0.032
F 0.115 0.750 0.180
F 0.747 0.524 0.332
F 0.243 0.407 0.391
F 0.726 0.920 0.314
F 0.328 0.772 0.353
F 0.465 0.243 0.297
F 0.241 0.109 0.131
F 0.680 0.061 0.205
F 0.260 0.917 0.011
F 0.763 0.956 0.092
F 0.679 0.645 0.129
F 0.978 0.181 0.345
F 0.194 0.966 0.261
F 0.830 0.469 0.027
F 0.209 0.442 0.134
F 0.772 0.751 0.963
F 0.968 0.798 0.750
F 0.048 0.197 0.951
F 0.263 0.510 0.956
F 0.227 0.057 0.780
F 0.458 0.694 0.532
F 0.124 0.244 0.684
F 0.766 0.018 0.833
F 0.258 0.908 0.893
F 0.754 0.409 0.812
F 0.348 0.268 0.853
F 0.488 0.734 0.801
F 0.254 0.602 0.632
F 0.698 0.561 0.706
F 0.266 0.402 0.510
F 0.774 0.446 0.594
F 0.700 0.134 0.629
F 0.001 0.672 0.847
F 0.218 0.462 0.762
F 0.910 0.964 0.528
F 0.232 0.936 0.638
Ga has 6 F at 1.82–1.94 Å; Sb has 3 to 5 F at 1.88–2.24 Å.
Volume 15.19 Å³/atom. Energy +5.1 meV/atom.

S23, with 56 atoms in the cell that was calculated:
P1; a 8.367, b 9.327, c 12.256, α 94.1, β 104.8, γ 110.2
Ga 0.492 0.384 0.457
Ga 0.175 0.088 0.368
Ga 0.495 0.886 0.455
Ga 0.179 0.590 0.368
Sb 0.395 0.361 0.117
Sb 0.860 0.735 0.448
Sb 0.575 0.548 0.771
Sb 0.868 0.779 0.090
Sb 0.100 0.079 0.796
Sb 0.423 0.855 0.118
Sb 0.863 0.240 0.454
Sb 0.573 0.045 0.767
Sb 0.852 0.284 0.095
Sb 0.099 0.577 0.797
F 0.644 0.434 0.122
F 0.316 0.237 0.506
F 0.644 0.659 0.940
F 0.432 0.651 0.100
F 0.031 0.470 0.447
F 0.040 0.242 0.051
F 0.600 0.514 0.596
F 0.019 0.690 0.337
F 0.077 0.466 0.224
F 0.644 0.508 0.383
F 0.744 0.761 0.301
F 0.334 0.486 0.410
F 0.094 0.266 0.743
F 0.305 0.598 0.741
F 0.958 0.902 0.988
F 0.117 0.773 0.752
F 0.631 0.753 0.739
F 0.353 0.236 0.317
F 0.649 0.279 0.491
F 0.334 0.354 0.955
F 0.950 0.479 0.645
F 0.730 0.910 0.101
F 0.319 0.741 0.505
F 0.655 0.147 0.940
F 0.386 0.152 0.088
F 0.028 0.965 0.445
F 0.168 0.754 0.088
F 0.601 0.016 0.594
F 0.015 0.190 0.340
F 0.071 0.970 0.222
F 0.653 0.012 0.386
F 0.742 0.267 0.308
F 0.334 0.985 0.406
F 0.834 0.598 0.814
F 0.959 0.970 0.645
F 0.884 0.445 0.007
F 0.315 0.119 0.746
F 0.648 0.255 0.744
F 0.358 0.738 0.315
F 0.651 0.780 0.487
F 0.378 0.844 0.956
F 0.825 0.076 0.808
Ga has 6 F at 1.83–1.94 Å; Sb has 3 to 5 F at 1.88–2.24 Å (uncounted ones from 2.33).
Volume 15.24 Å³/atom. Energy +5.3 meV/atom.
By those neighbours, the Ga polyhedra share corners and edges with one another and form chains; the Sb polyhedra share corners with one another and form isolated groups. All the bonds between cations and anions together form isolated groups and a three-dimensional network.

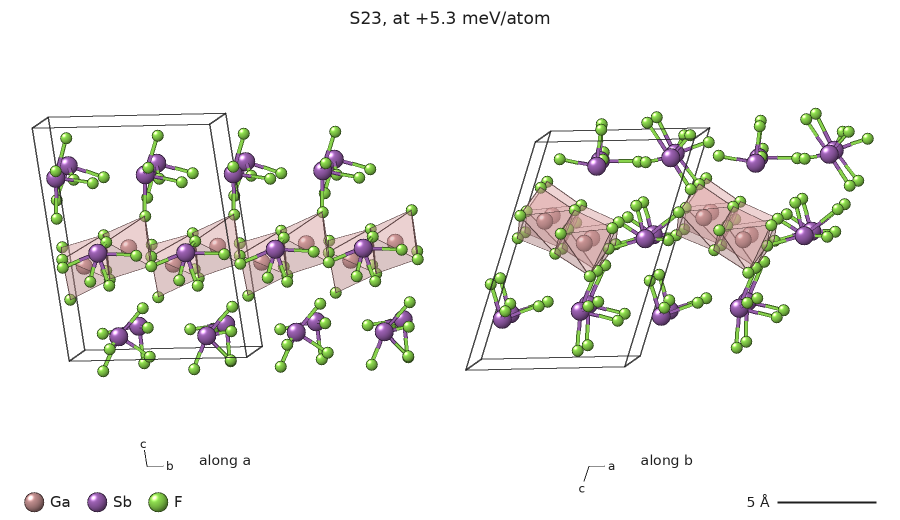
S23, at +5.3 meV/atom, seen along a (left) and along b (right), with its conventional cell outlined. Polyhedra are drawn round Ga.

S24, with 56 atoms in the cell that was calculated:
P1; a 4.888, b 7.284, c 23.991, α 84.0, β 85.9, γ 89.0
Ga 0.937 0.570 0.275
Ga 0.988 0.812 0.364
Ga 0.091 0.577 0.779
Ga 0.112 0.835 0.865
Sb 0.803 0.963 0.010
Sb 0.401 0.495 0.472
Sb 0.541 0.901 0.167
Sb 0.031 0.400 0.138
Sb 0.485 0.208 0.332
Sb 0.874 0.974 0.512
Sb 0.295 0.477 0.988
Sb 0.826 0.982 0.671
Sb 0.358 0.494 0.633
Sb 0.624 0.223 0.835
F 0.571 0.034 0.084
F 0.289 0.576 0.101
F 0.100 0.295 0.059
F 0.488 0.815 0.007
F 0.236 0.999 0.375
F 0.753 0.624 0.345
F 0.164 0.755 0.295
F 0.606 0.137 0.478
F 0.339 0.248 0.158
F 0.788 0.847 0.431
F 0.123 0.319 0.465
F 0.963 0.610 0.007
F 0.689 0.385 0.264
F 0.150 0.536 0.210
F 0.713 0.742 0.236
F 0.368 0.105 0.269
F 0.129 0.378 0.317
F 0.783 0.997 0.324
F 0.787 0.740 0.127
F 0.211 0.635 0.400
F 0.848 0.054 0.174
F 0.755 0.095 0.584
F 0.741 0.447 0.641
F 0.427 0.380 0.552
F 0.597 0.796 0.537
F 0.372 0.008 0.876
F 0.881 0.650 0.844
F 0.321 0.756 0.801
F 0.592 0.164 0.976
F 0.291 0.238 0.656
F 0.876 0.904 0.924
F 0.092 0.320 0.948
F 0.124 0.639 0.509
F 0.827 0.404 0.769
F 0.329 0.510 0.721
F 0.918 0.757 0.730
F 0.500 0.131 0.771
F 0.262 0.389 0.826
F 0.931 0.017 0.818
F 0.494 0.854 0.668
F 0.286 0.657 0.913
F 0.008 0.821 0.621
Ga has 6 F at 1.84–1.92 Å; Sb has 3 to 5 F at 1.88–2.21 Å (uncounted ones from 2.31).
Volume 15.13 Å³/atom. Energy +5.3 meV/atom.

S96, with 28 atoms in the cell that was calculated:
P1; a 4.778, b 7.902, c 12.153, α 108.6, β 91.4, γ 100.9
Ga 0.887 0.498 0.441
Ga 0.164 0.180 0.369
Sb 0.665 0.363 0.100
Sb 0.565 0.859 0.435
Sb 0.523 0.639 0.736
Sb 0.307 0.836 0.072
Sb 0.086 0.154 0.786
F 0.683 0.607 0.099
F 0.039 0.341 0.504
F 0.433 0.681 0.906
F 0.067 0.392 0.078
F 0.285 0.043 0.455
F 0.697 0.960 0.097
F 0.771 0.639 0.576
F 0.809 0.018 0.340
F 0.278 0.064 0.225
F 0.752 0.619 0.348
F 0.349 0.760 0.286
F 0.527 0.335 0.407
F 0.756 0.886 0.799
F 0.275 0.965 0.706
F 0.240 0.999 0.992
F 0.840 0.103 0.649
F 0.852 0.561 0.777
F 0.016 0.342 0.305
F 0.241 0.665 0.472
F 0.590 0.280 0.934
F 0.347 0.324 0.727
Ga has 6 F at 1.83–1.92 Å; Sb has 3 to 5 F at 1.90–2.22 Å (uncounted ones from 2.31).
Volume 15.19 Å³/atom. Energy +7.9 meV/atom.
By those neighbours, the Ga polyhedra share corners and edges with one another and form chains; the Sb polyhedra share corners with one another and form isolated groups. All the bonds between cations and anions together form isolated groups and sheets.

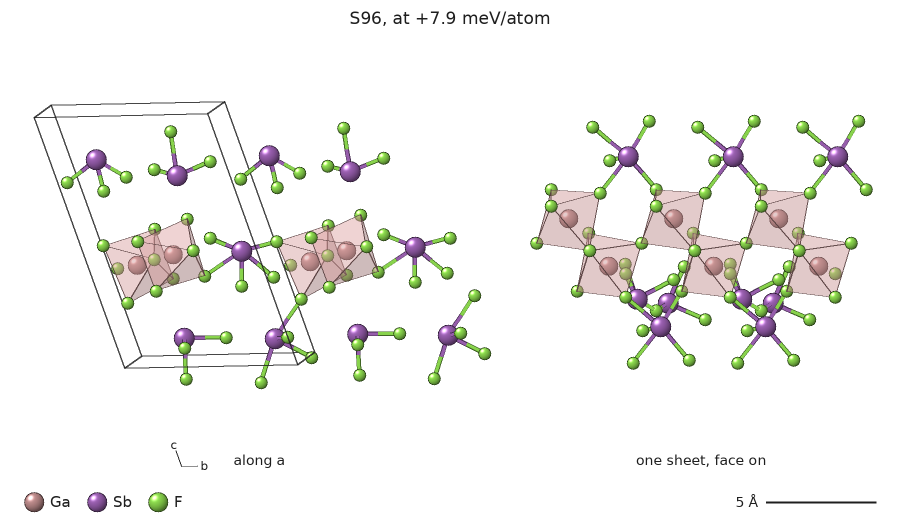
S96, at +7.9 meV/atom, seen along a (left) and as one sheet, face on (right), with its conventional cell outlined. Polyhedra are drawn round Ga.

S444, with 56 atoms in the cell that was calculated:
P1; a 4.705, b 13.204, c 15.780, α 108.6, β 92.2, γ 93.7
Ga 0.037 0.476 0.196
Ga 0.503 0.363 0.100
Ga 0.038 0.475 0.697
Ga 0.505 0.363 0.599
Sb 0.760 0.128 0.708
Sb 0.845 0.445 0.919
Sb 0.375 0.777 0.280
Sb 0.350 0.084 0.951
Sb 0.837 0.797 0.038
Sb 0.764 0.128 0.208
Sb 0.846 0.445 0.419
Sb 0.375 0.776 0.780
Sb 0.352 0.084 0.450
Sb 0.836 0.797 0.538
F 0.692 0.098 0.817
F 0.634 0.335 0.987
F 0.468 0.933 0.376
F 0.162 0.132 0.736
F 0.189 0.433 0.078
F 0.738 0.105 0.997
F 0.211 0.612 0.224
F 0.326 0.227 0.070
F 0.352 0.405 0.716
F 0.452 0.459 0.897
F 0.827 0.307 0.824
F 0.712 0.505 0.140
F 0.446 0.779 0.064
F 0.835 0.642 0.989
F 0.257 0.015 0.535
F 0.945 0.780 0.151
F 0.007 0.797 0.327
F 0.832 0.334 0.154
F 0.905 0.503 0.810
F 0.763 0.973 0.153
F 0.488 0.732 0.879
F 0.697 0.099 0.318
F 0.636 0.335 0.487
F 0.466 0.933 0.876
F 0.166 0.132 0.236
F 0.191 0.433 0.578
F 0.740 0.104 0.497
F 0.213 0.611 0.724
F 0.328 0.227 0.570
F 0.351 0.406 0.216
F 0.453 0.459 0.397
F 0.829 0.307 0.324
F 0.714 0.505 0.640
F 0.445 0.779 0.564
F 0.834 0.642 0.489
F 0.256 0.015 0.036
F 0.944 0.781 0.651
F 0.007 0.797 0.827
F 0.834 0.334 0.654
F 0.904 0.504 0.310
F 0.759 0.973 0.652
F 0.488 0.731 0.379
Ga has 6 F at 1.84–1.96 Å; Sb has 3 or 4 F at 1.90–2.26 Å.
Volume 16.52 Å³/atom. Energy +12.2 meV/atom.
By those neighbours, the Ga polyhedra share edges with one another and form chains; the Sb polyhedra share corners with one another and form isolated groups. All the bonds between cations and anions together form isolated groups and a three-dimensional network.

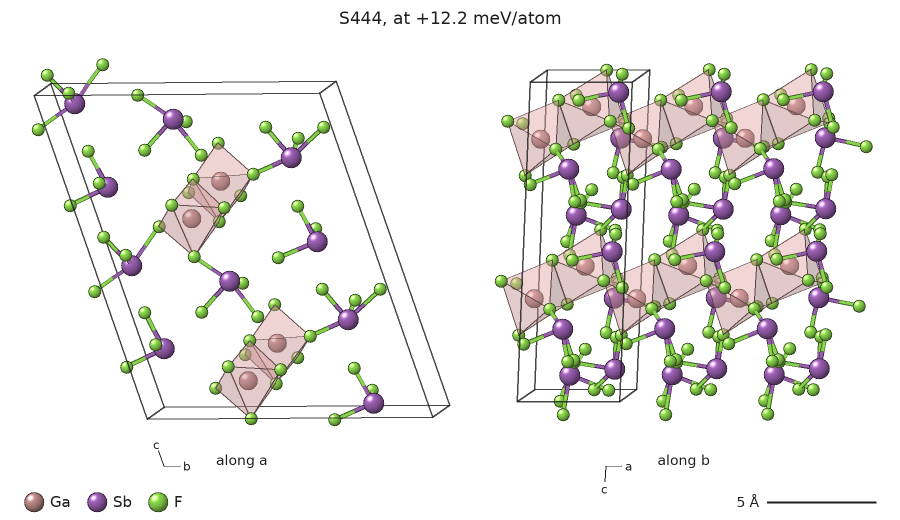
S444, at +12.2 meV/atom, seen along a (left) and along b (right), with its conventional cell outlined. Polyhedra are drawn round Ga.

The lowest state's formation energy from the elements is -2.509 eV per atom. It lies at +31.8 meV/atom against the lowest mixture of the competing phases that were tried. At 0 K in this potential, Ga2Sb5F21 is unstable against decomposition into GaF3 and SbF3. In this potential, at 100, 200, 300 and 450 K Ga2Sb5F21 is unstable, and would split into GaF3 and SbF3; at 600, 750 and 900 K it is unstable, and would split into GaF3 and SbF3 gas.
